# The orderings of K2AgPb3AuO6 on framework F3

The nominal charges in K2AgPb3AuO6 are K +1, Ag +1, Pb +2, Au +3 and O -2. This lists ways in which its elements can be arranged on one framework, each relaxed, atoms and cell together. These energies come from a learned interatomic potential, not from DFT, and are for static structures at zero pressure.

Framework F3 was taken from state S11. In its cell of 52 atoms, K and Pb share sites and Ag and Au share sites, which gives 8817900 arrangements. With the shared sites taken as alike it has space group P1, and 1 symmetry operations map the cell on itself. 812 distinct ones were relaxed. A lattice cluster expansion proposed most of them, by importance sampling, but every energy is the potential's own. In 112 the atoms left the framework as they relaxed.

The mean cell, in Å and degrees: a 6.222, b 6.830, c 23.199, α 85.7, β 83.4, γ 84.5
Its other atoms, in fractional coordinates:
O 0.891 0.439 0.911
O 0.365 0.067 0.839
O 0.816 0.822 0.969
O 0.412 0.698 0.786
O 0.336 0.602 0.958
O 0.885 0.913 0.795
O 0.140 0.931 0.660
O 0.616 0.554 0.593
O 0.089 0.303 0.717
O 0.719 0.164 0.530
O 0.609 0.105 0.701
O 0.167 0.417 0.542
O 0.396 0.480 0.406
O 0.855 0.083 0.344
O 0.271 0.892 0.466
O 0.934 0.687 0.284
O 0.812 0.644 0.458
O 0.390 0.918 0.299
O 0.627 0.947 0.164
O 0.094 0.569 0.091
O 0.567 0.330 0.222
O 0.162 0.188 0.035
O 0.092 0.091 0.209
O 0.650 0.417 0.047
The shared sites:
1 0.715 0.236 0.786
2 0.622 0.754 0.870
3 0.540 0.265 0.962
4 0.249 0.000 0.749
5 0.992 0.003 0.002
6 0.128 0.255 0.875
7 0.121 0.758 0.878
8 0.963 0.751 0.539
9 0.887 0.254 0.624
10 0.794 0.762 0.709
11 0.517 0.491 0.501
12 0.253 0.501 0.751
13 0.383 0.744 0.627
14 0.383 0.251 0.626
15 0.202 0.247 0.289
16 0.097 0.738 0.377
17 0.050 0.250 0.460
18 0.746 0.006 0.253
19 0.499 0.996 0.506
20 0.627 0.286 0.374
21 0.589 0.797 0.381
22 0.459 0.744 0.037
23 0.361 0.272 0.127
24 0.284 0.779 0.214
25 0.999 0.501 0.002
26 0.746 0.509 0.254
27 0.860 0.758 0.127
28 0.861 0.253 0.127

Each line gives the elements on the shared sites in that order, the space group before relaxing if it isn't P1, the number of arrangements that symmetry makes the same as this one, the relaxed volume in Å³/atom, and the energy in meV per atom above the lowest state of K2AgPb3AuO6 that the search found. These are the 100 lowest of the 812, in no order.

Pb K Pb Pb Ag Au K K K Pb Pb Ag Ag Pb Pb K Pb Pb Au Au K Pb K Pb Pb Ag Au K, ×1, 18.21, +14.1
Pb K Pb Pb Ag Au K Pb K Pb Pb Au Ag K Pb K Pb Pb Au Ag K Pb K Pb Pb Ag Au K, ×1, 18.01, +1.0
Pb K K Pb Ag Au K Pb K Pb Pb Ag Au K Pb K Pb Pb Au Au K Pb K Pb Pb Ag Ag Pb, ×1, 18.20, +13.4
Pb K Pb Pb Ag Au K Pb K Pb Pb Au Au K Pb K Pb Pb Au Ag K Pb K Pb Pb Ag Ag K, ×1, 17.99, +3.2
Pb K Pb Pb Au Ag K Pb K Pb Pb Au Ag K Pb K Pb Pb Au Ag K Pb K Pb Pb Au Ag K, ×1, 18.01, 0.0
Pb K Pb Pb Au Au K Pb K Pb Pb Ag Au K Pb K Pb Pb Au Ag K Pb K Pb Pb Ag Ag K, ×1, 18.00, +1.9
Pb K Pb Pb Au Au K Pb K Pb Pb Ag Ag K Pb K Pb Pb Au Ag K Pb K Pb Pb Ag Au K, ×1, 18.01, +1.9
Pb K Pb Pb Ag Au K Pb K Pb Pb Ag Ag Pb Pb K K Pb Au Au K Pb K Pb Pb Ag Au K, ×1, 18.20, +12.8
Pb K Pb Pb Au Ag Pb Pb K Pb Pb Au Ag K Pb K Pb Pb Au Ag K K K Pb Pb Au Ag K, ×1, 18.19, +13.2
Pb K Pb Pb Ag Ag K Pb K Pb Pb Ag Au K Pb K Pb Pb Au Ag K Pb K Pb Pb Au Au K, ×1, 18.00, +2.0
Pb K Pb Pb Ag Au K K K Pb Pb Ag Au Pb Pb K Pb Pb Au Ag K Pb K Pb Pb Ag Au K, ×1, 18.22, +13.4
K K Pb Pb Ag Au K Pb K Pb Pb Au Ag Pb Pb K Pb Pb Au Ag K Pb K Pb Pb Ag Au K, ×1, 18.19, +13.2
Pb K Pb Pb Ag Au K Pb K Pb Pb Au Ag K Pb K Pb Pb Au Au K Pb K Pb Pb Ag Ag K, ×1, 18.00, +2.0
K K Pb Pb Au Ag K Pb K Pb Pb Au Ag Pb Pb K Pb Pb Au Ag K Pb K Pb Pb Au Ag K, ×1, 18.19, +13.2
Pb K Pb Pb Au Au K Pb K Pb Pb Ag Ag K Pb K Pb Pb Au Au K Pb K Pb Pb Ag Ag K, ×1, 18.00, +1.9
Pb K Pb Pb Ag Ag K Pb K Pb Pb Ag Au K Pb K Pb Pb Au Au K Pb K Pb Pb Au Ag K, ×1, 17.99, +3.2
Pb K Pb Pb Ag Ag K Pb K Pb Pb Ag Ag K Pb K Pb Pb Au Au K Pb K Pb Pb Au Au K, ×1, 17.99, +3.2
Pb K Pb Pb Au Au K Pb K Pb Pb Ag Ag K Pb K Pb Pb Au Ag K Pb K Pb Pb Au Ag K, ×1, 18.01, +1.0
Pb K Pb Pb Ag Au K Pb K Pb Pb Au Ag K Pb K Pb Pb Au Ag K Pb K Pb Pb Au Ag K, ×1, 18.01, +1.0
Pb K Pb Pb Au Ag K Pb K Pb Pb Au Au K Pb K Pb Pb Au Ag K Pb K Pb Pb Ag Ag K, ×1, 18.00, +2.1
Pb K Pb Pb Au Ag K Pb K Pb Pb Au Ag K Pb K K Pb Ag Au Pb Pb K Pb Pb Au Ag K, ×1, 18.22, +13.7
Pb K Pb Pb Au Ag K Pb K Pb Pb Au Ag K Pb K Pb Pb Au Ag K Pb K Pb Pb Ag Au K, ×1, 18.01, +1.0
Pb K Pb Pb Ag Ag K K K Pb Pb Au Au Pb Pb K Pb Pb Au Ag K Pb K Pb Pb Ag Au K, ×1, 18.22, +14.6
Pb K Pb Pb Ag Ag K Pb K Pb Pb Ag Au K Pb K Pb Pb Au Au K Pb K Pb Pb Ag Au K, ×1, 18.00, +2.0
Pb K K Pb Ag Au K Pb K Pb Pb Ag Ag K Pb K Pb Pb Au Ag K Pb K Pb Pb Au Au Pb, ×1, 18.22, +13.8
K K Pb Pb Au Ag K Pb K Pb Pb Au Ag Pb Pb K Pb Pb Au Ag K Pb K Pb Pb Ag Au K, ×1, 18.18, +14.6
Pb K Pb Pb Au Ag K Pb K Pb Pb Au Ag K Pb K Pb Pb Au Au K Pb K Pb Pb Ag Ag K, ×1, 18.01, +1.0
K K Pb Pb Au Ag Pb Pb K Pb Pb Au Ag K Pb K Pb Pb Au Ag K Pb K Pb Pb Au Ag K, ×1, 18.24, +12.4
Pb K Pb Pb Ag Au K Pb K Pb Pb Ag Ag K Pb K Pb Pb Au Au K Pb K Pb Pb Au Ag K, ×1, 18.00, +2.2
K K Pb Pb Ag Au K Pb K Pb Pb Ag Ag Pb Pb K Pb Pb Au Ag K Pb K Pb Pb Au Au K, ×1, 18.20, +13.0
Pb K Pb Pb Au Ag K Pb K Pb Pb Ag Ag K Pb K Pb Pb Au Au K Pb K Pb Pb Ag Au K, ×1, 18.00, +1.9
Pb Pb K Pb Au Ag K Pb K Pb Pb Au Ag K Pb K Pb Pb Au Ag K Pb K Pb Pb Au Ag K, ×1, 18.18, +14.7
Pb K Pb Pb Au Ag K Pb K Pb Pb Ag Au K Pb K Pb Pb Au Au K Pb K Pb Pb Ag Ag K, ×1, 18.00, +1.9
Pb K Pb Pb Ag Ag K Pb K Pb Pb Au Au K Pb K Pb Pb Au Au K Pb K Pb Pb Ag Ag K, ×1, 17.99, +3.2
Pb K Pb Pb Ag Ag K Pb K Pb Pb Au Ag K Pb K Pb Pb Au Au K Pb K Pb Pb Ag Au K, ×1, 18.01, +1.1
Pb K Pb Pb Ag Au K Pb K Pb Pb Ag Ag K Pb K Pb Pb Au Ag K Pb K Pb Pb Au Au K, ×1, 18.01, +1.1
Pb K Pb Pb Ag Au K Pb K Pb Pb Ag Au K Pb K Pb Pb Au Ag K Pb K Pb Pb Au Ag K, ×1, 18.01, +1.1
Pb K Pb Pb Au Ag K Pb K Pb Pb Ag Au K Pb K Pb Pb Au Ag K Pb K Pb Pb Ag Au K, ×1, 18.00, +1.9
Pb K Pb Pb Ag Ag Pb Pb K Pb Pb Au Au K Pb K Pb Pb Au Ag K K K Pb Pb Ag Au K, ×1, 18.19, +14.0
K K Pb Pb Ag Ag Pb Pb K Pb Pb Au Ag K Pb K Pb Pb Au Au K Pb K Pb Pb Au Ag K, ×1, 18.21, +14.5
Pb K Pb Pb Au Ag Pb Pb K Pb Pb Ag Au K Pb K Pb Pb Au Ag K K K Pb Pb Ag Au K, ×1, 18.20, +13.3
Pb K Pb Pb Ag Ag K Pb K Pb Pb Au Au K Pb K Pb Pb Au Ag K Pb K Pb Pb Ag Au K, ×1, 18.00, +2.2
Pb K Pb Pb Au Ag K Pb K Pb Pb Au Ag Pb Pb K K Pb Au Ag K Pb K Pb Pb Au Ag K, ×1, 18.19, +13.2
Pb K Pb Pb Ag Au Pb Pb K Pb Pb Ag Ag K Pb K Pb Pb Au Au K K K Pb Pb Ag Au K, ×1, 18.23, +13.4
Pb K Pb Pb Ag Ag K Pb K Pb Pb Au Ag K Pb K Pb Pb Au Au K Pb K Pb Pb Au Ag K, ×1, 18.00, +2.1
Pb K Pb Pb Ag Au K Pb K Pb Pb Ag Au K Pb K Pb Pb Au Au K Pb K Pb Pb Ag Ag K, ×1, 18.00, +2.0
Pb K Pb Pb Ag Au K Pb K Pb Pb Ag Ag K Pb K Pb Pb Au Au K Pb K Pb Pb Ag Au K, ×1, 18.01, +1.0
Pb K Pb Pb Au Ag K K K Pb Pb Au Ag Pb Pb K Pb Pb Au Ag K Pb K Pb Pb Au Ag K, ×1, 18.24, +12.4
Pb K Pb Pb Au Ag K Pb K Pb Pb Ag Ag K Pb K Pb Pb Au Au K Pb K Pb Pb Au Ag K, ×1, 18.00, +2.2
Pb K K Pb Au Ag K Pb K Pb Pb Au Ag K Pb K Pb Pb Au Ag K Pb K Pb Pb Au Ag Pb, ×1, 18.19, +13.2
Pb K Pb Pb Au Au K Pb K Pb Pb Au Ag K Pb K Pb Pb Au Ag K Pb K Pb Pb Ag Ag K, ×1, 18.00, +2.1
Pb K Pb Pb Ag Ag K Pb K Pb Pb Au Ag K Pb K Pb Pb Au Ag K Pb K Pb Pb Au Au K, ×1, 18.01, +1.0
Pb K Pb Pb Ag Ag K Pb K Pb Pb Au Au K Pb K Pb Pb Au Ag K Pb K Pb Pb Au Ag K, ×1, 18.00, +2.1
Pb K K Pb Ag Au K Pb K Pb Pb Au Ag K Pb K Pb Pb Au Au K Pb K Pb Pb Ag Ag Pb, ×1, 18.20, +13.4
Pb K Pb Pb Ag Au K Pb K Pb Pb Ag Au K Pb K Pb Pb Au Ag K Pb K Pb Pb Ag Au K, ×1, 18.01, +1.0
Pb K Pb Pb Au Ag K Pb K Pb Pb Ag Au K Pb K Pb Pb Au Ag K Pb K Pb Pb Au Ag K, ×1, 18.01, +1.0
Pb K Pb Pb Au Ag K Pb K Pb Pb Ag Ag K Pb K Pb Pb Au Ag K Pb K Pb Pb Au Au K, ×1, 18.00, +2.1
Pb K Pb Pb Ag Au K Pb K Pb Pb Ag Au K Pb K Pb Pb Ag Au K Pb K Pb Pb Au Ag K, ×1, 18.01, +1.0
Pb K Pb Pb Ag Ag K Pb K Pb Pb Au Au K Pb K Pb Pb Au Ag K Pb K K Pb Ag Au Pb, ×1, 18.19, +14.7
Pb K Pb Pb Ag Au K Pb K Pb Pb Ag Ag K Pb K Pb Pb Ag Au K Pb K Pb Pb Au Au K, ×1, 18.00, +2.0
Pb K Pb Pb Au Ag K Pb K Pb Pb Ag Au K Pb K Pb Pb Ag Au K Pb K Pb Pb Ag Au K, ×1, 17.97, +14.1
Pb K Pb Pb Au Au K Pb K Pb Pb Au Ag K Pb K K Pb Au Ag Pb Pb K Pb Pb Ag Ag K, ×1, 18.21, +14.5
Pb K Pb Pb Ag Ag K Pb K Pb Pb Au Au K Pb K Pb Pb Ag Au K Pb K Pb Pb Ag Au K, ×1, 17.97, +14.2
Pb K Pb Pb Au Au K Pb K K Pb Ag Ag Pb Pb K Pb Pb Au Ag K Pb K Pb Pb Au Ag K, ×1, 18.21, +14.2
Pb K Pb Pb Ag Au K Pb K Pb Pb Ag Au K Pb K Pb Pb Ag Ag K Pb K Pb Pb Au Au K, ×1, 18.01, +1.0
Pb K Pb Pb Au Au K Pb K Pb Pb Au Ag K Pb K Pb Pb Ag Ag K Pb K Pb Pb Au Ag K, ×1, 18.00, +2.1
Pb K Pb Pb Au Ag Pb Pb K K Pb Au Ag K Pb K Pb Pb Au Ag K Pb K Pb Pb Au Ag K, ×1, 18.19, +13.2
Pb K K Pb Ag Au Pb Pb K Pb Pb Ag Ag K Pb K Pb Pb Au Au K Pb K Pb Pb Ag Au K, ×1, 18.20, +14.2
Pb K Pb Pb Au Ag K Pb K Pb Pb Ag Ag K Pb K Pb Pb Au Ag K Pb K K Pb Au Au Pb, ×1, 18.23, +14.5
Pb K Pb Pb Ag Ag K Pb K Pb Pb Au Au K Pb K Pb Pb Ag Au K Pb K Pb Pb Au Ag K, ×1, 18.01, +1.9
Pb K Pb Pb Ag Ag K Pb K Pb Pb Au Ag K Pb K Pb Pb Ag Au K Pb K Pb Pb Au Au K, ×1, 18.01, +1.9
Pb K Pb Pb Ag Au K Pb K Pb Pb Ag Au K Pb K Pb Pb Ag Au K Pb K Pb Pb Ag Au K, ×1, 18.01, 0.0
Pb K Pb Pb Ag Au K Pb K Pb Pb Ag Au K Pb K K Pb Au Ag Pb Pb K Pb Pb Au Ag K, ×1, 18.23, +14.2
Pb K Pb Pb Au Ag K Pb K Pb Pb Ag Au K Pb K Pb Pb Ag Au K Pb K Pb Pb Au Ag K, ×1, 18.01, +1.0
Pb K Pb Pb Au Ag K Pb K Pb Pb Au Ag K Pb K Pb Pb Au Ag K K K Pb Pb Au Ag Pb, ×1, 18.23, +12.4
Pb K Pb Pb Ag Au K Pb K K Pb Au Ag Pb Pb K Pb Pb Au Ag K Pb K Pb Pb Ag Au K, ×1, 18.22, +14.2
Pb K Pb Pb Au Ag K Pb K K Pb Au Ag Pb Pb K Pb Pb Au Ag K Pb K Pb Pb Au Ag K, ×1, 18.23, +12.4
Pb K Pb Pb Ag Ag K Pb K Pb Pb Au Au K Pb K Pb Pb Ag Ag K Pb K Pb Pb Au Au K, ×1, 18.01, +1.9
Pb K Pb Pb Ag Ag K Pb K Pb Pb Au Ag K Pb K K Pb Au Au Pb Pb K Pb Pb Ag Au K, ×1, 18.22, +13.5
K Pb Pb Pb Au Ag K Pb K Pb Pb Au Ag K Pb K Pb Pb Au Ag K Pb K Pb Pb Au Ag K, ×1, 18.18, +14.7
Pb K Pb Pb Ag Au K Pb K Pb Pb Au Au K Pb K Pb Pb Ag Ag K Pb K Pb Pb Ag Au K, ×1, 18.00, +2.0
Pb K Pb Pb Au Ag K Pb K Pb Pb Au Au K Pb K Pb Pb Ag Ag K Pb K Pb Pb Au Ag K, ×1, 18.01, +1.0
Pb K Pb Pb Au Au K Pb K Pb Pb Ag Au K Pb K Pb Pb Ag Ag K Pb K Pb Pb Ag Au K, ×1, 17.95, +14.6
Pb K Pb Pb Ag Au K Pb K Pb Pb Au Ag K K K Pb Pb Au Ag K Pb K Pb Pb Au Ag Pb, ×1, 18.20, +13.7
Pb K K Pb Au Ag Pb Pb K Pb Pb Au Ag K Pb K Pb Pb Au Ag K Pb K Pb Pb Au Ag K, ×1, 18.23, +12.4
Pb K Pb Pb Au Ag K Pb K Pb Pb Au Ag K Pb K Pb Pb Au Ag Pb Pb K K Pb Au Ag K, ×1, 18.20, +13.2
Pb K Pb Pb Ag Au K Pb K Pb Pb Au Au K Pb K Pb Pb Ag Au K Pb K Pb Pb Ag Ag K, ×1, 18.00, +2.0
Pb K Pb Pb Au Ag K K Pb Pb Pb Au Ag K Pb K Pb Pb Au Ag K Pb K Pb Pb Au Ag K, ×1, 18.19, +14.7
Pb K Pb Pb Ag Au K Pb K Pb Pb Au Ag K Pb K Pb Pb Ag Au K Pb K Pb Pb Ag Au K, ×1, 18.01, +1.0
Pb K Pb Pb Au Ag K Pb K Pb Pb Au Ag K Pb K Pb Pb Au Ag K Pb K K Pb Au Ag Pb, ×1, 18.23, +12.4
Pb K Pb Pb Au Au K Pb K Pb Pb Ag Ag K Pb K Pb Pb Ag Au K Pb K Pb Pb Ag Au K, ×1, 18.00, +2.0
Pb K Pb Pb Au Au K Pb K Pb Pb Ag Au K Pb K Pb Pb Ag Au K Pb K Pb Pb Ag Ag K, ×1, 17.97, +14.1
K K Pb Pb Au Au Pb Pb K Pb Pb Ag Au K Pb K Pb Pb Ag Ag K Pb K Pb Pb Au Ag K, ×1, 18.21, +14.6
Pb K Pb Pb Au Au K Pb K Pb Pb Ag Au K Pb K Pb Pb Ag Ag K Pb K Pb Pb Au Ag K, ×1, 17.97, +14.0
Pb K Pb Pb Au Ag K Pb K Pb Pb Au Ag K K K Pb Pb Au Ag K Pb K Pb Pb Au Ag Pb, ×1, 18.19, +13.2
Pb K Pb Pb Ag Au K Pb K Pb Pb Au Au K Pb K Pb Pb Ag Ag K Pb K Pb Pb Au Ag K, ×1, 18.01, +1.9
Pb K Pb Pb Au Ag K K K Pb Pb Au Ag K Pb K Pb Pb Au Ag Pb Pb K Pb Pb Au Ag K, ×1, 18.19, +13.2
Pb K Pb Pb Au Ag K Pb K Pb Pb Au Ag K Pb K Pb Pb Ag Au K Pb K Pb Pb Ag Au K, ×1, 17.98, +14.4
Pb K Pb Pb Au Ag K Pb K Pb Pb Au Ag K Pb K K Pb Au Ag Pb Pb K Pb Pb Au Ag K, ×1, 18.24, +12.4
Pb K Pb Pb Au Ag K Pb K Pb Pb Au Au K Pb K Pb Pb Ag Au K Pb K Pb Pb Ag Ag K, ×1, 18.01, +1.0

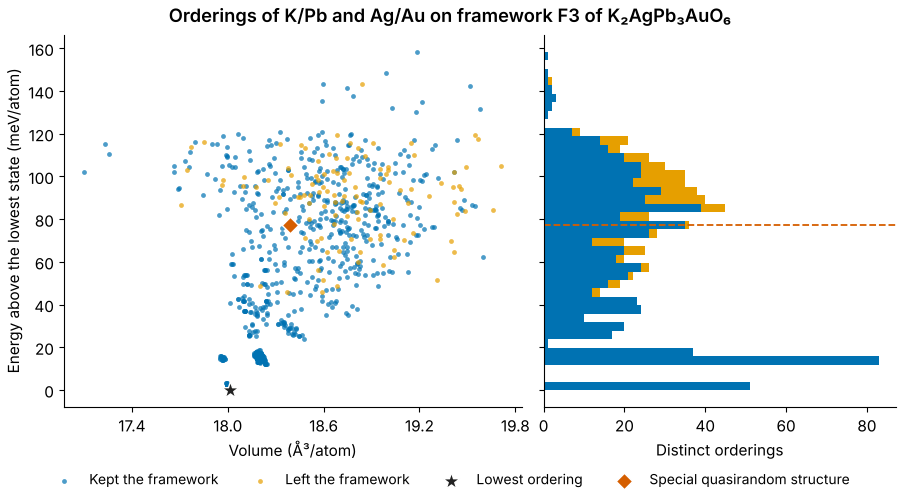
A sample of 812 orderings of K/Pb and Ag/Au in the 52-atom cell of framework F3, weighted towards low energies, lies from 0.0 to +158.5 meV/atom once relaxed. The special quasirandom structure lies at +77.4. In 112 the atoms left the framework.
